# Permittivity and Born charges: Zn4HI7, polymorph S24

The nominal charges in Zn4HI7 are Zn +2, H -1 and I -1.

## The electrons' response

A steady field polarises the electrons while the nuclei stay where they are. Density-functional perturbation theory gives that response, local fields included, here in r²SCAN in our DFT code, starting from a mesh of 3×3×2 k-points. The cell is the one that was relaxed for the vibrations, in r²SCAN+rVV10, and the axes are its Cartesian ones. The gap in this run is 3.54 eV.

It printed the following, with the sites numbered from 0 in the order H1, H2, Zn1, Zn2, Zn3, Zn4, Zn5, Zn6, Zn7, Zn8, I1, I2, I3, I4, I5, I6, I7, I8, I9, I10, I11, I12, I13, I14.

```
  ε∞ (high-frequency dielectric tensor):
        3.896776     0.000000    -0.065014
        0.000000     4.045322     0.000000
       -0.065014     0.000000     3.721792
  Born effective charges Z* (e; rows j = field, columns β = displacement):
    site 0:
        -0.88542    0.00000   -0.50445
         0.00000   -0.51039    0.00000
        -0.41103    0.00000   -1.03084
    site 1:
        -0.88542    0.00000   -0.50445
         0.00000   -0.51039    0.00000
        -0.41103    0.00000   -1.03084
    site 2:
         1.85287    0.32120    0.02914
         0.23531    2.03150    0.29311
        -0.17817    0.08944    1.58700
    site 3:
         1.85287   -0.32120    0.02914
        -0.23531    2.03150   -0.29311
        -0.17817   -0.08944    1.58700
    site 4:
         1.95162    0.11119   -0.15990
         0.18953    2.11503   -0.28369
        -0.00242    0.00207    1.78437
    site 5:
         1.95162   -0.11119   -0.15990
        -0.18953    2.11503    0.28369
        -0.00242   -0.00207    1.78437
    site 6:
         1.95162    0.11119   -0.15990
         0.18953    2.11503   -0.28369
        -0.00242    0.00207    1.78437
    site 7:
         1.85287   -0.32120    0.02914
        -0.23531    2.03150   -0.29311
        -0.17817   -0.08944    1.58700
    site 8:
         1.95162   -0.11119   -0.15990
        -0.18953    2.11503    0.28369
        -0.00242   -0.00207    1.78437
    site 9:
         1.85287    0.32120    0.02914
         0.23531    2.03150    0.29311
        -0.17817    0.08944    1.58700
    site 10:
        -0.87434   -0.60672    0.03215
        -0.56626   -1.02811   -0.06312
         0.03079   -0.11325   -0.95277
    site 11:
        -0.93845    0.74958    0.13843
         0.74175   -1.43200    0.09042
         0.15600    0.07588   -0.74146
    site 12:
        -1.12201   -0.00000    0.58930
        -0.00000   -0.86333    0.00000
         0.48248    0.00000   -0.75159
    site 13:
        -0.87434    0.60672    0.03215
         0.56626   -1.02811    0.06312
         0.03079    0.11325   -0.95277
    site 14:
        -0.98799    0.05920   -0.08224
         0.04321   -0.99957   -0.52331
        -0.04192   -0.47079   -0.78592
    site 15:
        -0.93845   -0.74958    0.13843
        -0.74175   -1.43200   -0.09042
         0.15600   -0.07588   -0.74146
    site 16:
        -0.87434    0.60672    0.03215
         0.56626   -1.02811    0.06312
         0.03079    0.11325   -0.95277
    site 17:
        -0.98799   -0.05920   -0.08224
        -0.04321   -0.99957    0.52331
        -0.04192    0.47079   -0.78592
    site 18:
        -0.87434   -0.60672    0.03215
        -0.56626   -1.02811   -0.06312
         0.03079   -0.11325   -0.95277
    site 19:
        -0.93845    0.74958    0.13843
         0.74175   -1.43200    0.09042
         0.15600    0.07588   -0.74146
    site 20:
        -0.98799    0.05920   -0.08224
         0.04321   -0.99957   -0.52331
        -0.04192   -0.47079   -0.78592
    site 21:
        -0.98799   -0.05920   -0.08224
        -0.04321   -0.99957    0.52331
        -0.04192    0.47079   -0.78592
    site 22:
        -1.12201   -0.00000    0.58930
        -0.00000   -0.86333    0.00000
         0.48248    0.00000   -0.75159
    site 23:
        -0.93845   -0.74958    0.13843
        -0.74175   -1.43200   -0.09042
         0.15600   -0.07588   -0.74146
  Z* charge neutrality: 3.785e-2 e pre-enforcement
  solved inside a basis spanned on kpoints, on 6×6×4 k-points, taken by the longest dipole's decay: ε∞ is read to err by 1.8e-2, Z* by 1.0e-1 e
```

From the change between its meshes, our DFT code puts the error of ε∞ at 0.018 and that of the charges at 0.1 e.

The principal values of the electronic permittivity ε∞ are 3.700, 3.918 and 4.045, with a mean of 3.888. Their square roots, 1.924, 1.979 and 2.011, are the refractive indices well below the gap and above the vibrations.

## Born charges

A Born charge Z*(αβ) is the dipole along α that appears for each Å that the atom moves along β, which is also the force along β in a field along α. The charges have to sum to zero over the cell. Our DFT code's raw ones missed that by 0.038 e, which it took off itself. The printed tensors come to the following in e, for one atom of each site:

| Site | Atoms | Mean | Principal values of the symmetric part |
| --- | --- | --- | --- |
| H1 | 2 | -0.809 | -1.42 -0.51 -0.49 |
| Zn1 | 4 | 1.824 | 1.43 1.78 2.25 |
| Zn3 | 4 | 1.950 | 1.73 1.86 2.26 |
| I1 | 4 | -0.952 | -1.55 -0.96 -0.35 |
| I2 | 4 | -1.037 | -1.97 -0.81 -0.33 |
| I3 | 2 | -0.912 | -1.50 -0.86 -0.37 |
| I5 | 4 | -0.924 | -1.40 -1.00 -0.37 |

The mean Born charges are -0.81 on H (nominally -1), +1.89 on Zn (nominally +2) and -0.96 on I (nominally -1). A Born charge differs from the ion's own charge because electrons shift along the bonds as their lengths change. The nominal charges are only those assumed for the formula, and needn't be the ions' own.

## The lattice's part

In a slow field the ions move too, along the modes that were calculated for the vibrations at Γ. A mode with the mass-weighted eigenvector e has the dipole p(α) = Σ Z*(αβ) e(β)/√m, summed over the atoms, and adds 4π(e²/4πε₀) p(α) p(β)/(V ω²) to the permittivity, where e²/4πε₀ = 14.400 eV Å.

For the mode that adds most, at 156 cm⁻¹ (Bu), |p|² is 0.35923 e²/amu, ω² is 0.08945 eV/Å²/amu and V is 854.55 Å³. So it adds 4π × 14.400 × 0.35923/(854.55 × 0.08945) = 0.850 to the trace, or 0.283 to the mean. All the real modes that carry a dipole follow.

| cm⁻¹ | Symmetry | Dipole p (e/√amu) | Δε xx | yy | zz | yz | xz | xy | Mean |
| --- | --- | --- | --- | --- | --- | --- | --- | --- | --- |
| 23.2 | Bu | -0.0054 0.0000 0.0100 | 0.003 | 0.000 | 0.011 | 0.000 | -0.006 | 0.000 | 0.005 |
| 30.4 | Au | 0.0000 -0.0342 0.0000 | 0.000 | 0.073 | 0.000 | 0.000 | 0.000 | 0.000 | 0.024 |
| 35.3 | Bu | -0.0359 0.0000 -0.0045 | 0.059 | 0.000 | 0.001 | 0.000 | 0.008 | 0.000 | 0.020 |
| 39.1 | Au | 0.0000 0.0357 0.0000 | 0.000 | 0.048 | 0.000 | 0.000 | 0.000 | 0.000 | 0.016 |
| 45.1 | Bu | -0.0064 0.0000 0.0238 | 0.001 | 0.000 | 0.016 | 0.000 | -0.004 | 0.000 | 0.006 |
| 48.1 | Au | 0.0000 -0.0173 0.0000 | 0.000 | 0.007 | 0.000 | 0.000 | 0.000 | 0.000 | 0.002 |
| 49.8 | Bu | -0.0453 0.0000 -0.0393 | 0.048 | 0.000 | 0.036 | 0.000 | 0.041 | 0.000 | 0.028 |
| 54.3 | Bu | 0.0378 0.0000 -0.0289 | 0.028 | 0.000 | 0.016 | 0.000 | -0.021 | 0.000 | 0.015 |
| 55.7 | Au | 0.0000 0.0412 0.0000 | 0.000 | 0.032 | 0.000 | 0.000 | 0.000 | 0.000 | 0.011 |
| 56.9 | Au | 0.0000 0.0699 0.0000 | 0.000 | 0.087 | 0.000 | 0.000 | 0.000 | 0.000 | 0.029 |
| 60.4 | Bu | -0.0662 0.0000 -0.0481 | 0.069 | 0.000 | 0.037 | 0.000 | 0.050 | 0.000 | 0.035 |
| 62.4 | Au | 0.0000 0.1060 0.0000 | 0.000 | 0.166 | 0.000 | 0.000 | 0.000 | 0.000 | 0.055 |
| 64.7 | Bu | 0.0700 0.0000 -0.0138 | 0.067 | 0.000 | 0.003 | 0.000 | -0.013 | 0.000 | 0.023 |
| 71.8 | Au | 0.0000 -0.0214 0.0000 | 0.000 | 0.005 | 0.000 | 0.000 | 0.000 | 0.000 | 0.002 |
| 73.8 | Bu | -0.0016 0.0000 0.0468 | 0.000 | 0.000 | 0.023 | 0.000 | -0.001 | 0.000 | 0.008 |
| 88.3 | Au | 0.0000 -0.0835 0.0000 | 0.000 | 0.051 | 0.000 | 0.000 | 0.000 | 0.000 | 0.017 |
| 128.4 | Au | 0.0000 -0.0806 0.0000 | 0.000 | 0.023 | 0.000 | 0.000 | 0.000 | 0.000 | 0.008 |
| 133.8 | Bu | 0.0595 0.0000 0.0358 | 0.011 | 0.000 | 0.004 | 0.000 | 0.007 | 0.000 | 0.005 |
| 142.5 | Bu | -0.1046 0.0000 -0.0870 | 0.031 | 0.000 | 0.021 | 0.000 | 0.026 | 0.000 | 0.017 |
| 156.0 | Bu | -0.5992 0.0000 0.0152 | 0.850 | 0.000 | 0.001 | 0.000 | -0.022 | 0.000 | 0.283 |
| 156.4 | Au | 0.0000 -0.5723 0.0000 | 0.000 | 0.771 | 0.000 | 0.000 | 0.000 | 0.000 | 0.257 |
| 164.1 | Au | 0.0000 0.4788 0.0000 | 0.000 | 0.490 | 0.000 | 0.000 | 0.000 | 0.000 | 0.163 |
| 168.7 | Bu | 0.1224 0.0000 0.2338 | 0.030 | 0.000 | 0.111 | 0.000 | 0.058 | 0.000 | 0.047 |
| 170.0 | Au | 0.0000 -0.2391 0.0000 | 0.000 | 0.114 | 0.000 | 0.000 | 0.000 | 0.000 | 0.038 |
| 178.3 | Bu | -0.2525 0.0000 0.2117 | 0.116 | 0.000 | 0.081 | 0.000 | -0.097 | 0.000 | 0.066 |
| 181.6 | Au | 0.0000 0.0141 0.0000 | 0.000 | 0.000 | 0.000 | 0.000 | 0.000 | 0.000 | 0.000 |
| 183.5 | Bu | -0.0372 0.0000 0.4886 | 0.002 | 0.000 | 0.408 | 0.000 | -0.031 | 0.000 | 0.137 |
| 188.4 | Bu | -0.3199 0.0000 0.1947 | 0.166 | 0.000 | 0.062 | 0.000 | -0.101 | 0.000 | 0.076 |
| 189.6 | Au | 0.0000 -0.2308 0.0000 | 0.000 | 0.085 | 0.000 | 0.000 | 0.000 | 0.000 | 0.028 |
| 200.0 | Au | 0.0000 0.1511 0.0000 | 0.000 | 0.033 | 0.000 | 0.000 | 0.000 | 0.000 | 0.011 |
| 467.0 | Bu | 0.5659 0.0000 -0.3954 | 0.085 | 0.000 | 0.041 | 0.000 | -0.059 | 0.000 | 0.042 |
| 811.9 | Au | 0.0000 -0.7154 0.0000 | 0.000 | 0.045 | 0.000 | 0.000 | 0.000 | 0.000 | 0.015 |
| 1749.6 | Bu | -1.3267 0.0000 -1.5271 | 0.033 | 0.000 | 0.044 | 0.000 | 0.038 | 0.000 | 0.026 |

With ε∞, the static permittivity is:

```
 5.497   0.000  -0.192
 0.000   6.076   0.000
-0.192   0.000   4.637
```

Its principal values are 4.60, 5.54 and 6.08, with a mean of 5.40, of which the lattice gives 28%. It is the value at fixed cell shape, harmonic and at 0 K.

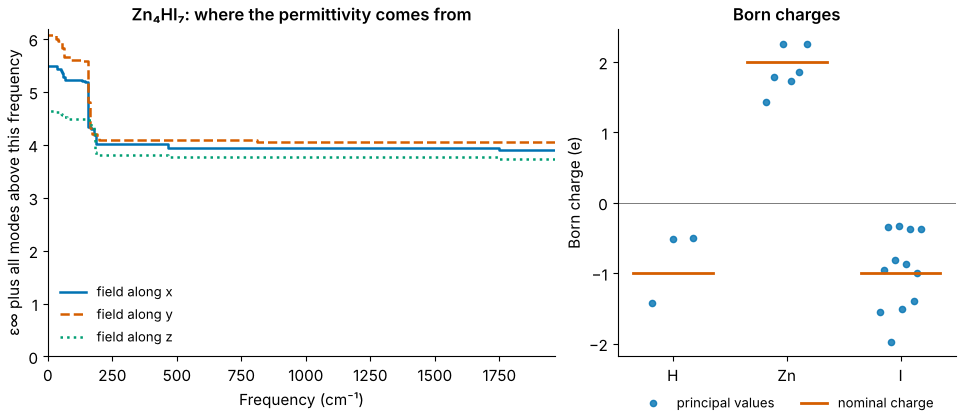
Left: the diagonal entries of the permittivity of polymorph S24 of Zn4HI7, as ε∞ plus what each real polar mode adds, summed from the highest mode down, so that they reach the static values at zero frequency. Right: the three principal values of the Born charge of each site, by element.

## Longitudinal modes

A long longitudinal wave of polarisation carries its own field, which stiffens it. For a wave along the unit vector q, the dynamical matrix gains 4π(e²/4πε₀) (q·p)(q·p)′/(V q·ε∞·q) between any two polar modes. The table has the polar modes' frequencies in cm⁻¹, in order, without that field and for waves along each axis. A row needn't be one mode throughout, since the field mixes them.

| No field | q along x | q along y | q along z |
| --- | --- | --- | --- |
| 23.2 | 23.2 | 23.2 | 23.3 |
| 30.4 | 30.4 | 30.6 | 30.4 |
| 35.3 | 35.5 | 35.3 | 35.3 |
| 39.1 | 39.1 | 39.2 | 39.1 |
| 45.1 | 45.2 | 45.1 | 45.2 |
| 48.1 | 48.1 | 48.2 | 48.1 |
| 49.8 | 50.0 | 49.8 | 50.0 |
| 54.3 | 54.4 | 54.3 | 54.4 |
| 55.7 | 55.7 | 55.8 | 55.7 |
| 56.9 | 56.9 | 57.3 | 56.9 |
| 60.4 | 60.7 | 60.4 | 60.6 |
| 62.4 | 62.4 | 63.3 | 62.4 |
| 64.7 | 65.2 | 64.7 | 64.7 |
| 71.8 | 71.8 | 71.8 | 71.8 |
| 73.8 | 73.8 | 73.8 | 74.0 |
| 88.3 | 88.3 | 88.7 | 88.3 |
| 128.4 | 128.4 | 128.6 | 128.4 |
| 133.8 | 133.9 | 133.8 | 133.9 |
| 142.5 | 142.7 | 142.5 | 142.8 |
| 156.0 | 156.4 | 156.0 | 156.0 |
| 156.4 | 164.1 | 160.2 | 156.4 |
| 164.1 | 165.9 | 168.7 | 164.1 |
| 168.7 | 170.0 | 168.9 | 169.9 |
| 170.0 | 170.2 | 178.3 | 170.0 |
| 178.3 | 181.1 | 181.3 | 178.9 |
| 181.6 | 181.6 | 181.8 | 181.6 |
| 183.5 | 183.5 | 183.5 | 187.5 |
| 188.4 | 189.6 | 188.4 | 189.6 |
| 189.6 | 196.5 | 194.5 | 197.7 |
| 200.0 | 200.0 | 202.9 | 200.0 |
| 467.0 | 472.2 | 467.0 | 469.6 |
| 811.9 | 811.9 | 816.5 | 811.9 |
| 1749.6 | 1757.0 | 1749.6 | 1759.9 |

The Lyddane–Sachs–Teller relation checks the bookkeeping: the product of the squared frequencies with the field, over that without it, has to equal ε(0)/ε∞ along q. Along x the product is 1.411, and 5.497/3.897 = 1.411. Along y the product is 1.502, and 6.076/4.045 = 1.502. Along z the product is 1.246, and 4.637/3.722 = 1.246.

Over all directions the highest polar vibration reaches 1768 cm⁻¹, against 1750 without the field.

## Error bars

The response was calculated again on the same structure in HSE06, from a mesh of 2×2×1, to see how much rests on the functional. That run printed:

```
  ε∞ (high-frequency dielectric tensor):
        3.713213    -0.000000    -0.069270
       -0.000000     3.822511     0.000000
       -0.069270     0.000000     3.543505
  Born effective charges Z* (e; rows j = field, columns β = displacement):
    site 0:
        -0.90769    0.00000   -0.52327
         0.00000   -0.52175    0.00000
        -0.43176    0.00000   -1.07806
    site 1:
        -0.90769    0.00000   -0.52327
         0.00000   -0.52175    0.00000
        -0.43176    0.00000   -1.07806
    site 2:
         1.86973    0.31491    0.02385
         0.23575    2.04751    0.29490
        -0.17715    0.09189    1.61502
    site 3:
         1.86973   -0.31491    0.02385
        -0.23575    2.04751   -0.29490
        -0.17715   -0.09189    1.61502
    site 4:
         1.96178    0.10444   -0.15451
         0.18559    2.12304   -0.27675
        -0.00537    0.00182    1.81041
    site 5:
         1.96178   -0.10444   -0.15451
        -0.18559    2.12304    0.27675
        -0.00537   -0.00182    1.81041
    site 6:
         1.96178    0.10444   -0.15451
         0.18559    2.12304   -0.27675
        -0.00537    0.00182    1.81041
    site 7:
         1.86973   -0.31491    0.02385
        -0.23575    2.04751   -0.29490
        -0.17715   -0.09189    1.61502
    site 8:
         1.96178   -0.10444   -0.15451
        -0.18559    2.12304    0.27675
        -0.00537   -0.00182    1.81041
    site 9:
         1.86973    0.31491    0.02385
         0.23575    2.04751    0.29490
        -0.17715    0.09189    1.61502
    site 10:
        -0.88147   -0.60622    0.03029
        -0.56251   -1.02302   -0.06499
         0.02995   -0.11483   -0.96188
    site 11:
        -0.94399    0.74445    0.14524
         0.74011   -1.44696    0.08363
         0.16005    0.06740   -0.74306
    site 12:
        -1.13085    0.00000    0.59152
         0.00000   -0.88227    0.00000
         0.49686    0.00000   -0.76236
    site 13:
        -0.88147    0.60622    0.03029
         0.56251   -1.02302    0.06499
         0.02995    0.11483   -0.96188
    site 14:
        -0.98679    0.05651   -0.07899
         0.04461   -0.99856   -0.52345
        -0.04003   -0.48562   -0.80028
    site 15:
        -0.94399   -0.74445    0.14524
        -0.74011   -1.44696   -0.08363
         0.16005   -0.06740   -0.74306
    site 16:
        -0.88147    0.60622    0.03029
         0.56251   -1.02302    0.06499
         0.02995    0.11483   -0.96188
    site 17:
        -0.98679   -0.05651   -0.07899
        -0.04461   -0.99856    0.52345
        -0.04003    0.48562   -0.80028
    site 18:
        -0.88147   -0.60622    0.03029
        -0.56251   -1.02302   -0.06499
         0.02995   -0.11483   -0.96188
    site 19:
        -0.94399    0.74445    0.14524
         0.74011   -1.44696    0.08363
         0.16005    0.06740   -0.74306
    site 20:
        -0.98679    0.05651   -0.07899
         0.04461   -0.99856   -0.52345
        -0.04003   -0.48562   -0.80028
    site 21:
        -0.98679   -0.05651   -0.07899
        -0.04461   -0.99856    0.52345
        -0.04003    0.48562   -0.80028
    site 22:
        -1.13085    0.00000    0.59152
         0.00000   -0.88227    0.00000
         0.49686    0.00000   -0.76236
    site 23:
        -0.94399   -0.74445    0.14524
        -0.74011   -1.44696   -0.08363
         0.16005   -0.06740   -0.74306
  Z* charge neutrality: 2.011e-6 e pre-enforcement
```

Its mean ε∞ is 3.6931, and its Born charges differ from the first run's by at most 0.048 e. Our DFT code warns that this run's mesh is coarse for a field.

The mean of ε∞ is 3.89 ± 0.02. Worked out again, it changes by 0.018 with ε∞ raised by the program's estimate of its error. With the field's response in HSE06 instead it is 3.69, which the error bar leaves out.

The mean static permittivity is 5.40 ± 0.15. Worked out again, it changes by 0.004 with every frequency raised by 0.11%, as the tests moved the first frozen mode, with its noise added in quadrature; by 0.147 with the Born charges raised by the program's estimate of their error; by 0.018 with ε∞ raised by the program's estimate of its error. In quadrature those give 0.148. With the field's response in HSE06 instead it is 5.23, which the error bar leaves out.

The error bars are numerical, and rounded up. They leave out the functional's own error, which is usually the larger, and all effects of temperature.

```
Our DFT code, r²SCAN, ε∞ and the Born charges: 24 atoms (C2/c at rest), 3×3×2 k-points, 500 eV, 17.7 min on 16 CPU threads (Intel(R) Xeon(R) Processor @ 2.30GHz)
Our DFT code, HSE06, ε∞ and the Born charges: 24 atoms (C2/c at rest), 2×2×1 k-points, 500 eV, 49.0 min on 16 CPU threads (Intel(R) Xeon(R) Processor @ 2.30GHz)
```

## Limits

The static value is harmonic, at 0 K and fixed cell shape, and leaves out any conduction by ions or electrons.
